# Bound pairs of defects: Sr3V5F26, polymorph S2

The nominal charges in Sr3V5F26 are Sr +2, V +4 and F -1.

Defects of opposite charge attract, and two antisites that undo each other can sit side by side. So the cheapest neutral exchanges or pairs of vacancies were put in one cell and relaxed, the first on its chosen site and the second on the nearest site of its kind. A vacancy near its own interstitial wasn't tried. Such a pair may heal, but where it doesn't it can be much cheaper than the two apart. Such a cell is neutral, but its dipole still meets its images. That is taken away as for two point charges, of the size that the two have when apart, in the static permittivity, and half of it joins the error bar, taken at their nominal charges if those are larger.

The supercell of 68 atoms, the settings of VASP's r²SCAN+rVV10+U, the formation energy and the crystal's chemical potentials are those of the native point defects. There the perfect cell's energy was −576.5778 eV, and the band edges gave E_v = −1.951 eV and a gap of 2.99 eV.

## The Sr-on-V antisite with the V-on-Sr antisite

The two sites are 4.09 Å apart in the perfect crystal. VASP printed this energy after each step of the relaxation, in eV, and then these last iterations.

```
   1 F= -.55822850E+03 E0= -.55822750E+03  d E =-.200522E-02  mag=     4.0000
   1 F= -.56450377E+03 E0= -.56450057E+03  d E =-.564504E+03  mag=     4.0000
   2 F= -.56760738E+03 E0= -.56760277E+03  d E =-.567607E+03  mag=     4.5242
   3 F= -.56884815E+03 E0= -.56884800E+03  d E =-.568848E+03  mag=     4.0000
   4 F= -.57008171E+03 E0= -.57008171E+03  d E =-.570082E+03  mag=     4.0000
   5 F= -.57044040E+03 E0= -.57044040E+03  d E =-.570440E+03  mag=     4.0000
   6 F= -.57078545E+03 E0= -.57078545E+03  d E =-.570785E+03  mag=     4.0000
   7 F= -.57100273E+03 E0= -.57100273E+03  d E =-.571003E+03  mag=     4.0000
   8 F= -.57127879E+03 E0= -.57127879E+03  d E =-.571279E+03  mag=     4.0000
   9 F= -.57116928E+03 E0= -.57116928E+03  d E =-.571169E+03  mag=     4.0000
  10 F= -.57141401E+03 E0= -.57141401E+03  d E =-.571414E+03  mag=     4.0000
  11 F= -.57152264E+03 E0= -.57152264E+03  d E =-.571523E+03  mag=     4.0000
  12 F= -.57167084E+03 E0= -.57167084E+03  d E =-.571671E+03  mag=     4.0000
  13 F= -.57183678E+03 E0= -.57183678E+03  d E =-.571837E+03  mag=     4.0000
  14 F= -.57200010E+03 E0= -.57200010E+03  d E =-.572000E+03  mag=     4.0000
  15 F= -.57101246E+03 E0= -.57101246E+03  d E =-.571012E+03  mag=     4.0000
  16 F= -.57212594E+03 E0= -.57212594E+03  d E =-.572126E+03  mag=     4.0000
  17 F= -.57220837E+03 E0= -.57220837E+03  d E =-.572208E+03  mag=     4.0000
  18 F= -.57238596E+03 E0= -.57238596E+03  d E =-.572386E+03  mag=     4.0000
  19 F= -.57238994E+03 E0= -.57238994E+03  d E =-.572390E+03  mag=     4.0000
  20 F= -.57251235E+03 E0= -.57251235E+03  d E =-.572512E+03  mag=     4.0000
  21 F= -.57253769E+03 E0= -.57253769E+03  d E =-.572538E+03  mag=     4.0000
  22 F= -.57255768E+03 E0= -.57255768E+03  d E =-.572558E+03  mag=     4.0000
  23 F= -.57257031E+03 E0= -.57257031E+03  d E =-.572570E+03  mag=     4.0000
  24 F= -.57258876E+03 E0= -.57258876E+03  d E =-.572589E+03  mag=     4.0000
  25 F= -.57259016E+03 E0= -.57259016E+03  d E =-.572590E+03  mag=     4.0000
  26 F= -.57260991E+03 E0= -.57260991E+03  d E =-.572610E+03  mag=     4.0000
  27 F= -.57262210E+03 E0= -.57262210E+03  d E =-.572622E+03  mag=     4.0000
  28 F= -.57262990E+03 E0= -.57262990E+03  d E =-.572630E+03  mag=     4.0000
  29 F= -.57262942E+03 E0= -.57262942E+03  d E =-.572629E+03  mag=     4.0000
  30 F= -.57264378E+03 E0= -.57264378E+03  d E =-.572644E+03  mag=     4.0000
  31 F= -.57264562E+03 E0= -.57264562E+03  d E =-.572646E+03  mag=     4.0000
  32 F= -.57265739E+03 E0= -.57265739E+03  d E =-.572657E+03  mag=     4.0000
  33 F= -.57264630E+03 E0= -.57264630E+03  d E =-.572646E+03  mag=     4.0000
  34 F= -.57266931E+03 E0= -.57266931E+03  d E =-.572669E+03  mag=     4.0000
  35 F= -.57266885E+03 E0= -.57266885E+03  d E =-.572669E+03  mag=     4.0000
   1 F= -.57267469E+03 E0= -.57267469E+03  d E =-.145650E-62  mag=     4.0000
   1 F= -.57264396E+03 E0= -.57264396E+03  d E =-.694488E-11  mag=     4.0000
   1 F= -.57265911E+03 E0= -.57265911E+03  d E =-.572659E+03  mag=     4.0000
   2 F= -.57267121E+03 E0= -.57267121E+03  d E =-.572671E+03  mag=     4.0000
   3 F= -.57267761E+03 E0= -.57267761E+03  d E =-.572678E+03  mag=     4.0000
   4 F= -.57268399E+03 E0= -.57268399E+03  d E =-.572684E+03  mag=     4.0000
   5 F= -.57269240E+03 E0= -.57269240E+03  d E =-.572692E+03  mag=     4.0000
   6 F= -.57269764E+03 E0= -.57269764E+03  d E =-.572698E+03  mag=     4.0000
   7 F= -.57269974E+03 E0= -.57269974E+03  d E =-.572700E+03  mag=     4.0000
   8 F= -.57269994E+03 E0= -.57269994E+03  d E =-.572700E+03  mag=     4.0000
   9 F= -.57269873E+03 E0= -.57269873E+03  d E =-.572699E+03  mag=     4.0000
  10 F= -.57270066E+03 E0= -.57270066E+03  d E =-.572701E+03  mag=     4.0000
  11 F= -.57270242E+03 E0= -.57270242E+03  d E =-.572702E+03  mag=     4.0000
  12 F= -.57270261E+03 E0= -.57270261E+03  d E =-.572703E+03  mag=     4.0000
   1 F= -.57270363E+03 E0= -.57270363E+03  d E =-.170638E-14  mag=     4.0000

       N       E                     dE             d eps       ncg     rms          rms(c)
...
DAV:   4    -0.572709527635E+03    0.31424E-01   -0.18599E-01  1284   0.147E+00    0.650E-01
DAV:   5    -0.572706545308E+03    0.29823E-02   -0.31820E-02  1376   0.703E-01    0.384E-01
DAV:   6    -0.572703736873E+03    0.28084E-02   -0.14483E-02  1168   0.398E-01    0.197E-01
DAV:   7    -0.572703770279E+03   -0.33406E-04   -0.24243E-03  1320   0.179E-01    0.140E-01
DAV:   8    -0.572703584173E+03    0.18611E-03   -0.66891E-04  1096   0.108E-01    0.716E-02
DAV:   9    -0.572703625732E+03   -0.41558E-04   -0.49454E-04   928   0.852E-02
   1 F= -.57270363E+03 E0= -.57270363E+03  d E =-.170638E-14  mag=     4.0000

  free  energy   TOTEN  =      -572.70362573 eV
  energy  without entropy=     -572.70362573  energy(sigma->0) =     -572.70362573
```

With the other k-point the same atoms gave this.

```
   1 F= -.57269069E+03 E0= -.57269069E+03  d E =-.119146E-15  mag=     4.0000
```

Among the native defects, the two relaxed states gave these values.

| State | E_defect − E_perfect (eV) | Far atoms' constant (V) | E_corr (eV) | E_f against the pure elements, at E_F = 0 (eV) |
|---|---|---|---|---|
| Sr-on-V antisite at 0 | −0.538 | 0.000 | 0.000 | 5.15 |
| V-on-Sr antisite at 0 | 6.278 | 0.000 | 0.000 | 0.59 |

The pair's cell lies −572.7036 − (−576.5778) = 3.874 eV from the perfect one, and its largest force ended at 0.083 eV/Å. The last 14 of those steps, a run of their own, and the second sampling of k took 30 min of wall time on 16 CPU cores. Far apart the two are cheapest at charges 0 and 0, where they cost (−0.538) + (0.000) + (6.278) + (0.000) = 5.740 eV, counting each one's difference and its correction. Their binding energy is 5.740 − (3.874) = 1.87 ± 0.11 eV, where a positive value means that they attract. The error bar covers the k-points, the corrections and the three relaxations, and leaves out strain between images and the functional. An exchange adds and removes nothing, so the pair costs 3.87 eV under any conditions.

At the undoped crystal's Fermi level at 600 K a lone defect can take another charge. In their lowest charges there, the two cost 5.05 eV when F-rich and 5.20 eV when F-poor, so against those the neutral pair is bound by 1.18 and 1.33 eV. A charged pair wasn't tried, and could bind more.

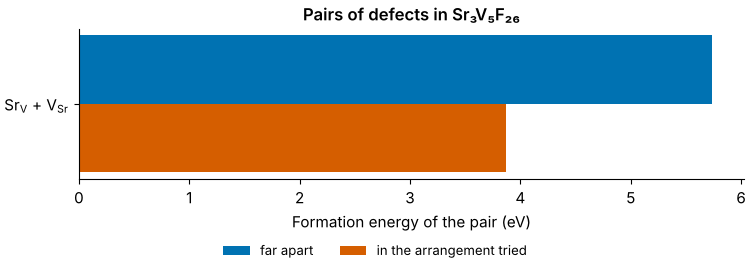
Each neutral pair's formation energy with its two defects far apart, and with the second on the nearest site of its kind to the first one's chosen site, which needn't be the closest pair in the crystal. The difference is their binding energy. A subscript is the site.

One arrangement of each pair was tried: the first defect on its chosen site, and the second on the nearest to that, which needn't be its own best. Another may bind more strongly.
